# The electronic properties of each polymorph of K2Na5Li19Cu4Ag2Cl32

The nominal charges in K2Na5Li19Cu4Ag2Cl32 are K +1, Na +1, Li +1, Cu +1, Ag +1 and Cl -1. A search with a learned interatomic potential found its low states, of which a few were chosen to stand for the rest. The states were relaxed in DFT (VASP 6.6.1, r²SCAN+rVV10, PAW, a cutoff of 600 eV, no spin-orbit coupling and no U), keeping their symmetry. They were picked by the potential's energies, as the lowest states of the close polymorphs and of some unlike ones, with samples of the orderings, so some low states are left out. The relaxations used a coarser k-mesh than the final energies and bands. A structure is given by its space group, its conventional cell in Å and degrees, and one atom of each site, with its Wyckoff position and fractional coordinates. Wave vectors and meshes refer to the primitive cell that was calculated, which isn't always the one printed. An atom's neighbours are those within 1.2 times the distance of its nearest, with each distance scaled by the two atoms' covalent radii, and any within the sum of those radii.

The states, with their space group (at a looser tolerance than in the listed structures), their energy in meV per atom above the lowest in DFT and in the learned potential, their volume in Å³/atom, and their r²SCAN+rVV10 gap in eV:
S313 (an ordered state, assigned to no polymorph), P1: 0.0, +3.4, 18.82, 2.68 (5.86 in the hybrid)
S367 (an ordered state, assigned to no polymorph), P1: +0.5, +3.7, 18.78, 2.70 (5.94 in the hybrid)
F2-1 (one ordering of polymorph F2), P1: +1.6, +2.7, 18.65, 2.41 (5.64 in the hybrid)
S286 (an ordered state, assigned to no polymorph), P1: +1.7, +3.1, 18.59, 2.65 (5.94 in the hybrid)
F2-210 (an ordering of polymorph F2), P1: +4.7, +6.1, 18.59, 2.50 (5.83 in the hybrid)
S3245 (an ordered state), P1: +11.1, +12.0, 18.97, 2.48 (5.70 in the hybrid)
F2-713 (an ordering of polymorph F2), P1: +13.2, +13.9, 18.64, 2.54 (5.83 in the hybrid)
F1-3 (one ordering of polymorph F1), P1: +14.3, 0.0, 21.72, 2.52 (5.71 in the hybrid)
F2-1224 (an ordering of polymorph F2), P1: +15.2, +16.4, 18.67, 2.56 (5.80 in the hybrid), not fully relaxed
F1-127 (an ordering of polymorph F1), P1: +17.6, +2.6, 21.76, 2.50 (5.70 in the hybrid)
S228 (an ordered state, assigned to no polymorph), P1: +18.4, +2.7, 21.86, 2.59 (5.84 in the hybrid)
S326 (an ordered state of polymorph S334), P1: +18.6, +3.5, 21.77, 2.47 (5.70 in the hybrid)
S587 (an ordered state), P1: +18.8, +4.7, 21.72, 2.32 (5.60 in the hybrid)
S334 (an ordered state), P1: +19.0, +3.5, 21.77, 2.56 (5.78 in the hybrid)
S1309 (an ordered state), P1: +20.7, +6.4, 21.69, 2.66 (5.85 in the hybrid)
S1131 (an ordered state), P1: +21.0, +6.1, 21.75, 2.60 (5.81 in the hybrid)
F1-1243 (an ordering of polymorph F1), P1: +23.4, +7.7, 21.85, 2.55 (5.80 in the hybrid)
S5110 (an ordered state), P1: +25.2, +27.3, 19.17, 2.60 (5.86 in the hybrid)
F1-2173 (an ordering of polymorph F1), P1: +25.8, +11.2, 21.80, 2.49 (5.76 in the hybrid)
F1-SQS (a special quasirandom structure of polymorph F1), P1: +27.7, +14.2, 21.69, 2.39 (5.69 in the hybrid)
S3932 (an ordered state), P1: +33.1, +16.2, 22.19, 2.42 (5.62 in the hybrid)
The hybrid's share of exact exchange is 1/ε∞. For F1-3, S228, S367, S1131, S3932, S5110, F1-2173, S326, S587, S1309, S3245, S334, F2-1, F2-713, F2-210, F1-1243, F1-SQS, F2-1224 and F1-127 it was taken from another low structure's ε∞. Any other ordering takes its framework's.
DFT failed for 1 more state: 1 ran out of time.

The polymorphs in DFT, with the static energy of the lowest state calculated for each, in meV per atom above the lowest of all and then against the competing mixture:
F2: +1.6, +33.7
S3245: +11.1, +43.2
F1: +14.3, +46.4
S334: +18.6, +50.7
S587: +18.8, +50.9
S1309: +20.7, +52.8
S1131: +21.0, +53.1
S5110: +25.2, +57.3
S3932: +33.1, +65.2
In static DFT K2Na5Li19Cu4Ag2Cl32 lies 32.1 meV/atom above AgCl, LiCl, NaCl, K2CuCl3 and CuCl, which are DFT's lowest mixture of the solids that the potential put in a mixture at any temperature. With the potential's free energies shifted by DFT, the lowest polymorph with DFT and its free energy above the products in meV per atom are F2 at +30.7 at 100 K, F2 at +23.5 at 300 K, F2 at +16.4 at 450 K, F2 at +7.8 at 600 K and F2 at -10.8 at 900 K. On that basis, at 100, 300, 450 and 600 K K2Na5Li19Cu4Ag2Cl32 is unstable, and would split into AgCl, CuCl, K2CuCl3, LiCl and NaCl; at 900 K it would not split into AgCl, CuCl, K2CuCl3, LiCl and Na3Li2Cl5.

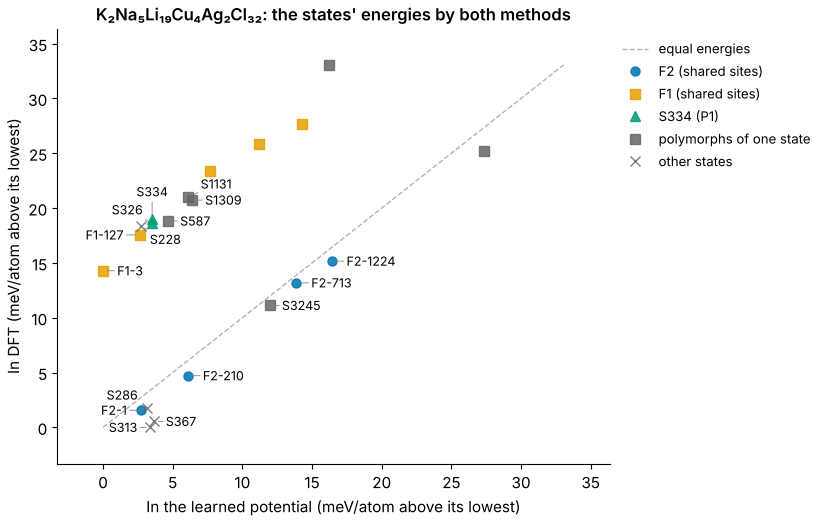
The static energies of the 21 states calculated in r²SCAN+rVV10 against the learned potential's, by polymorph. DFT puts S313 lowest, and the potential's lowest of these, F1-3, 14.3 meV/atom above it. After a common shift the two differ by 8.3 meV/atom, as a root mean square.

## Each polymorph's properties

Each polymorph has its own properties, averaged over its own orderings and no others. An ordering's share is the potential's, for all the orderings that it stands for, times the Boltzmann factor of what DFT changes in the energy of its cell. Where one ordering's DFT energy is rough, its polymorph keeps the potential's shares, and DFT moves no weight. An error of 1 meV per atom in a large cell is several kT, so DFT's shares can fall on one ordering by chance, and the average under the potential's own shares follows in brackets. The spread is that over the orderings. The polymorphs' properties are for static structures, with no thermal expansion and no shift of the gap by vibrations.

Polymorph F2 at 100 K: F2-1 100%. That is 1.0 effective orderings, and DFT moved 0.3% of the weight.
volume: 18.65 Å³/atom, spread 0.00 (18.65)
r²SCAN+rVV10 gap: 2.408 eV, spread 0.005 (2.408)
r²SCAN+rVV10 direct gap: 2.409 eV, spread 0.005 (2.408)
gap in the hybrid: 5.638 eV, spread 0.011 (5.638)
mean inverse hole mass: 0.16 per electron mass, spread 0.01 (0.16)
mean inverse electron mass: 1.40 per electron mass, spread 0.01 (1.40)

Polymorph F2 at 200 K: F2-1 68%, F2-210 32%. That is 1.8 effective orderings, and DFT moved 16% of the weight.
volume: 18.63 Å³/atom, spread 0.03 (18.64)
r²SCAN+rVV10 gap: 2.437 eV, spread 0.043 (2.422)
r²SCAN+rVV10 direct gap: 2.438 eV, spread 0.043 (2.423)
gap in the hybrid: 5.698 eV, spread 0.088 (5.668)
mean inverse hole mass: 0.13 per electron mass, spread 0.05 (0.14)
mean inverse electron mass: 1.43 per electron mass, spread 0.05 (1.42)

Polymorph F2 at 300 K: F2-210 75%, F2-1 25%. That is 1.6 effective orderings, and DFT moved 13% of the weight.
volume: 18.61 Å³/atom, spread 0.03 (18.61)
r²SCAN+rVV10 gap: 2.477 eV, spread 0.040 (2.466)
r²SCAN+rVV10 direct gap: 2.478 eV, spread 0.040 (2.466)
gap in the hybrid: 5.780 eV, spread 0.081 (5.756)
mean inverse hole mass: 0.08 per electron mass, spread 0.05 (0.10)
mean inverse electron mass: 1.48 per electron mass, spread 0.04 (1.46)

Polymorph F2 at 450 K: F2-210 84%, F2-713 11%, F2-1 4.3%. That is 1.4 effective orderings, and DFT moved 18% of the weight.
volume: 18.60 Å³/atom, spread 0.02 (18.61)
r²SCAN+rVV10 gap: 2.501 eV, spread 0.023 (2.506)
r²SCAN+rVV10 direct gap: 2.501 eV, spread 0.024 (2.506)
gap in the hybrid: 5.819 eV, spread 0.038 (5.817)
mean inverse hole mass: 0.07 per electron mass, spread 0.03 (0.08)
mean inverse electron mass: 1.50 per electron mass, spread 0.03 (1.51)

Polymorph F2 at 600 K: F2-210 47%, F2-713 44%, F2-1224 8.3%. That is 2.4 effective orderings, and DFT moved 21% of the weight.
volume: 18.62 Å³/atom, spread 0.03 (18.63)
r²SCAN+rVV10 gap: 2.522 eV, spread 0.023 (2.528)
r²SCAN+rVV10 direct gap: 2.523 eV, spread 0.026 (2.529)
gap in the hybrid: 5.824 eV, spread 0.016 (5.825)
mean inverse hole mass: 0.09 per electron mass, spread 0.03 (0.10)
mean inverse electron mass: 1.55 per electron mass, spread 0.06 (1.56)

Polymorph F2 at 750 K: F2-713 57%, F2-1224 24%, F2-210 19%. That is 2.4 effective orderings, and DFT moved 14% of the weight.
volume: 18.64 Å³/atom, spread 0.02 (18.64)
r²SCAN+rVV10 gap: 2.536 eV, spread 0.020 (2.538)
r²SCAN+rVV10 direct gap: 2.541 eV, spread 0.026 (2.541)
gap in the hybrid: 5.822 eV, spread 0.012 (5.824)
mean inverse hole mass: 0.10 per electron mass, spread 0.02 (0.11)
mean inverse electron mass: 1.59 per electron mass, spread 0.08 (1.59)

Polymorph F2 at 900 K: F2-713 54%, F2-1224 39%, F2-210 7.9%. That is 2.3 effective orderings, and DFT moved 12% of the weight.
volume: 18.65 Å³/atom, spread 0.02 (18.65)
r²SCAN+rVV10 gap: 2.543 eV, spread 0.016 (2.543)
r²SCAN+rVV10 direct gap: 2.551 eV, spread 0.024 (2.548)
gap in the hybrid: 5.819 eV, spread 0.012 (5.821)
mean inverse hole mass: 0.11 per electron mass, spread 0.02 (0.11)
mean inverse electron mass: 1.62 per electron mass, spread 0.09 (1.61)

Polymorph F2 at 1050 K: F2-1224 49%, F2-713 48%, F2-210 3.9%. That is 2.2 effective orderings, and DFT moved 10% of the weight.
volume: 18.65 Å³/atom, spread 0.02 (18.65)
r²SCAN+rVV10 gap: 2.547 eV, spread 0.014 (2.546)
r²SCAN+rVV10 direct gap: 2.556 eV, spread 0.022 (2.553)
gap in the hybrid: 5.816 eV, spread 0.013 (5.818)
mean inverse hole mass: 0.11 per electron mass, spread 0.01 (0.11)
mean inverse electron mass: 1.64 per electron mass, spread 0.09 (1.63)

Polymorph F2 at 1200 K: F2-1224 56%, F2-713 42%, F2-210 2.2%. That is 2.0 effective orderings, and DFT moved 8.7% of the weight.
volume: 18.65 Å³/atom, spread 0.02 (18.65)
r²SCAN+rVV10 gap: 2.549 eV, spread 0.012 (2.548)
r²SCAN+rVV10 direct gap: 2.560 eV, spread 0.021 (2.557)
gap in the hybrid: 5.814 eV, spread 0.013 (5.816)
mean inverse hole mass: 0.11 per electron mass, spread 0.01 (0.11)
mean inverse electron mass: 1.65 per electron mass, spread 0.08 (1.64)

Polymorph F2 at 1500 K: F2-1224 65%, F2-713 34%. That is 1.9 effective orderings, and DFT moved 6.5% of the weight.
volume: 18.66 Å³/atom, spread 0.01 (18.66)
r²SCAN+rVV10 gap: 2.551 eV, spread 0.011 (2.550)
r²SCAN+rVV10 direct gap: 2.564 eV, spread 0.019 (2.561)
gap in the hybrid: 5.812 eV, spread 0.012 (5.814)
mean inverse hole mass: 0.11 per electron mass, spread 0.01 (0.11)
mean inverse electron mass: 1.67 per electron mass, spread 0.08 (1.66)

Polymorph F2 at 1800 K: F2-1224 71%, F2-713 29%. That is 1.7 effective orderings, and DFT moved 5.0% of the weight.
volume: 18.66 Å³/atom, spread 0.01 (18.66)
r²SCAN+rVV10 gap: 2.553 eV, spread 0.010 (2.552)
r²SCAN+rVV10 direct gap: 2.566 eV, spread 0.018 (2.564)
gap in the hybrid: 5.811 eV, spread 0.011 (5.812)
mean inverse hole mass: 0.11 per electron mass, spread 0.01 (0.11)
mean inverse electron mass: 1.68 per electron mass, spread 0.08 (1.67)

Polymorph S3245, which is taken as one ordered structure:
volume: 18.97 Å³/atom
r²SCAN+rVV10 gap: 2.481 eV
r²SCAN+rVV10 direct gap: 2.545 eV
gap in the hybrid: 5.700 eV
mean inverse hole mass: 0.20 per electron mass
mean inverse electron mass: 1.60 per electron mass

Polymorph F1 at 100 K: F1-3 99%, F1-127 1.2%. That is 1.0 effective orderings, and DFT moved 58% of the weight.
volume: 21.73 Å³/atom, spread 0.00 (21.75)
r²SCAN+rVV10 gap: 2.520 eV, spread 0.002 (2.509)
r²SCAN+rVV10 direct gap: 2.520 eV, spread 0.002 (2.509)
gap in the hybrid: 5.708 eV, spread 0.001 (5.706)
mean inverse hole mass: 0.02 per electron mass, spread 0.00 (0.02)
mean inverse electron mass: 1.81 per electron mass, spread 0.01 (1.74)

Polymorph F1 at 200 K: F1-127 98%, F1-3 2.1%. That is 1.0 effective orderings, and DFT moved 1.9% of the weight.
volume: 21.76 Å³/atom, spread 0.01 (21.76)
r²SCAN+rVV10 gap: 2.502 eV, spread 0.003 (2.502)
r²SCAN+rVV10 direct gap: 2.502 eV, spread 0.003 (2.502)
gap in the hybrid: 5.704 eV, spread 0.001 (5.704)
mean inverse hole mass: 0.01 per electron mass, spread 0.00 (0.01)
mean inverse electron mass: 1.69 per electron mass, spread 0.02 (1.69)

Polymorph F1 at 300 K: F1-127 100%. That is 1.0 effective orderings, and DFT moved 1.8% of the weight.
volume: 21.76 Å³/atom, spread 0.00 (21.77)
r²SCAN+rVV10 gap: 2.502 eV, spread 0.003 (2.503)
r²SCAN+rVV10 direct gap: 2.502 eV, spread 0.003 (2.503)
gap in the hybrid: 5.705 eV, spread 0.005 (5.706)
mean inverse hole mass: 0.01 per electron mass, spread 0.00 (0.01)
mean inverse electron mass: 1.69 per electron mass, spread 0.00 (1.69)

Polymorph F1 at 450 K: F1-127 88%, F1-1243 8.5%, F1-2173 3.1%. That is 1.3 effective orderings, and DFT moved 18% of the weight.
volume: 21.77 Å³/atom, spread 0.02 (21.79)
r²SCAN+rVV10 gap: 2.506 eV, spread 0.013 (2.514)
r²SCAN+rVV10 direct gap: 2.506 eV, spread 0.015 (2.516)
gap in the hybrid: 5.714 eV, spread 0.028 (5.730)
mean inverse hole mass: 0.01 per electron mass, spread 0.00 (0.02)
mean inverse electron mass: 1.68 per electron mass, spread 0.02 (1.68)

Polymorph F1 at 600 K: F1-127 52%, F1-1243 24%, F1-2173 24%. That is 2.6 effective orderings, and DFT moved 25% of the weight.
volume: 21.79 Å³/atom, spread 0.03 (21.81)
r²SCAN+rVV10 gap: 2.511 eV, spread 0.022 (2.524)
r²SCAN+rVV10 direct gap: 2.512 eV, spread 0.025 (2.527)
gap in the hybrid: 5.742 eV, spread 0.041 (5.759)
mean inverse hole mass: 0.02 per electron mass, spread 0.00 (0.02)
mean inverse electron mass: 1.65 per electron mass, spread 0.05 (1.66)

Polymorph F1 at 750 K: F1-2173 50%, F1-1243 28%, F1-127 22%. That is 2.7 effective orderings, and DFT moved 23% of the weight.
volume: 21.80 Å³/atom, spread 0.03 (21.82)
r²SCAN+rVV10 gap: 2.510 eV, spread 0.025 (2.523)
r²SCAN+rVV10 direct gap: 2.511 eV, spread 0.028 (2.526)
gap in the hybrid: 5.760 eV, spread 0.034 (5.771)
mean inverse hole mass: 0.01 per electron mass, spread 0.01 (0.02)
mean inverse electron mass: 1.62 per electron mass, spread 0.05 (1.64)

Polymorph F1 at 900 K: F1-2173 66%, F1-1243 24%, F1-127 10%. That is 2.0 effective orderings, and DFT moved 19% of the weight.
volume: 21.81 Å³/atom, spread 0.03 (21.82)
r²SCAN+rVV10 gap: 2.506 eV, spread 0.024 (2.517)
r²SCAN+rVV10 direct gap: 2.508 eV, spread 0.027 (2.520)
gap in the hybrid: 5.766 eV, spread 0.026 (5.774)
mean inverse hole mass: 0.01 per electron mass, spread 0.01 (0.02)
mean inverse electron mass: 1.60 per electron mass, spread 0.05 (1.62)

Polymorph F1 at 1050 K: F1-2173 75%, F1-1243 20%, F1-127 5.1%. That is 1.6 effective orderings, and DFT moved 15% of the weight.
volume: 21.81 Å³/atom, spread 0.02 (21.81)
r²SCAN+rVV10 gap: 2.503 eV, spread 0.023 (2.512)
r²SCAN+rVV10 direct gap: 2.504 eV, spread 0.025 (2.514)
gap in the hybrid: 5.768 eV, spread 0.020 (5.773)
mean inverse hole mass: 0.01 per electron mass, spread 0.01 (0.01)
mean inverse electron mass: 1.59 per electron mass, spread 0.04 (1.61)

Polymorph F1 at 1200 K: F1-2173 81%, F1-1243 16%, F1-127 2.9%. That is 1.5 effective orderings, and DFT moved 12% of the weight.
volume: 21.80 Å³/atom, spread 0.02 (21.81)
r²SCAN+rVV10 gap: 2.501 eV, spread 0.021 (2.507)
r²SCAN+rVV10 direct gap: 2.502 eV, spread 0.024 (2.509)
gap in the hybrid: 5.768 eV, spread 0.017 (5.772)
mean inverse hole mass: 0.01 per electron mass, spread 0.00 (0.01)
mean inverse electron mass: 1.59 per electron mass, spread 0.04 (1.60)

Polymorph F1 at 1500 K: F1-2173 87%, F1-1243 12%, F1-127 1.2%. That is 1.3 effective orderings, and DFT moved 7.0% of the weight.
volume: 21.80 Å³/atom, spread 0.02 (21.81)
r²SCAN+rVV10 gap: 2.498 eV, spread 0.018 (2.502)
r²SCAN+rVV10 direct gap: 2.499 eV, spread 0.021 (2.503)
gap in the hybrid: 5.767 eV, spread 0.013 (5.770)
mean inverse hole mass: 0.01 per electron mass, spread 0.00 (0.01)
mean inverse electron mass: 1.58 per electron mass, spread 0.03 (1.59)

Polymorph F1 at 1800 K: F1-2173 90%, F1-1243 8.9%. That is 1.2 effective orderings, and DFT moved 4.5% of the weight.
volume: 21.80 Å³/atom, spread 0.02 (21.80)
r²SCAN+rVV10 gap: 2.496 eV, spread 0.017 (2.499)
r²SCAN+rVV10 direct gap: 2.497 eV, spread 0.018 (2.500)
gap in the hybrid: 5.766 eV, spread 0.011 (5.768)
mean inverse hole mass: 0.01 per electron mass, spread 0.00 (0.01)
mean inverse electron mass: 1.58 per electron mass, spread 0.03 (1.58)

Polymorph S334, which is taken as one ordered structure, from its state S326:
volume: 21.77 Å³/atom
r²SCAN+rVV10 gap: 2.472 eV
r²SCAN+rVV10 direct gap: 2.472 eV
gap in the hybrid: 5.704 eV
mean inverse hole mass: 0.02 per electron mass
mean inverse electron mass: 1.75 per electron mass

Polymorph S587, which is taken as one ordered structure:
volume: 21.72 Å³/atom
r²SCAN+rVV10 gap: 2.323 eV
r²SCAN+rVV10 direct gap: 2.326 eV
gap in the hybrid: 5.597 eV
mean inverse hole mass: 0.02 per electron mass
mean inverse electron mass: 1.27 per electron mass

Polymorph S1309, which is taken as one ordered structure:
volume: 21.69 Å³/atom
r²SCAN+rVV10 gap: 2.659 eV
r²SCAN+rVV10 direct gap: 2.665 eV
gap in the hybrid: 5.847 eV
mean inverse hole mass: 0.02 per electron mass
mean inverse electron mass: 1.85 per electron mass

Polymorph S1131, which is taken as one ordered structure:
volume: 21.75 Å³/atom
r²SCAN+rVV10 gap: 2.598 eV
r²SCAN+rVV10 direct gap: 2.598 eV
gap in the hybrid: 5.812 eV
mean inverse hole mass: 0.03 per electron mass
mean inverse electron mass: 1.85 per electron mass

Polymorph S5110, which is taken as one ordered structure:
volume: 19.17 Å³/atom
r²SCAN+rVV10 gap: 2.605 eV
r²SCAN+rVV10 direct gap: 2.609 eV
gap in the hybrid: 5.856 eV
mean inverse hole mass: 0.02 per electron mass
mean inverse electron mass: 1.27 per electron mass

Polymorph S3932, which is taken as one ordered structure:
volume: 22.19 Å³/atom
r²SCAN+rVV10 gap: 2.417 eV
r²SCAN+rVV10 direct gap: 2.417 eV
gap in the hybrid: 5.622 eV
mean inverse hole mass: 0.03 per electron mass
mean inverse electron mass: 1.82 per electron mass

The average r²SCAN+rVV10 gap of polymorph F2 at 300 K, as each ordering's share times its value:
F2-210: 0.7532 × 2.500 = 1.8830
F2-1: 0.2456 × 2.408 = 0.5913
F2-713: 0.0012 × 2.539 = 0.0031
The sum is 2.4774 over shares of 1.0000, which gives 2.477 eV.

The average r²SCAN+rVV10 gap of polymorph F2 at 900 K, as each ordering's share times its value:
F2-713: 0.5357 × 2.539 = 1.3600
F2-1224: 0.3851 × 2.559 = 0.9854
F2-210: 0.0790 × 2.500 = 0.1974
The sum is 2.5428 over shares of 0.9998, which gives 2.543 eV.

The average r²SCAN+rVV10 gap of polymorph F1 at 300 K, as each ordering's share times its value:
F1-127: 0.9958 × 2.502 = 2.4913
F1-1243: 0.0029 × 2.549 = 0.0074
F1-3: 0.0012 × 2.520 = 0.0029
The sum is 2.5016 over shares of 0.9999, which gives 2.502 eV.

The average r²SCAN+rVV10 gap of polymorph F1 at 900 K, as each ordering's share times its value:
F1-2173: 0.6604 × 2.491 = 1.6451
F1-1243: 0.2392 × 2.549 = 0.6097
F1-127: 0.1004 × 2.502 = 0.2512
The sum is 2.5060 over shares of 1.0000, which gives 2.506 eV.

The mean density of states of polymorph F2 at 300 K, per eV and atom, every 0.2 eV from -8 eV, with each ordering's valence top or Fermi level at 0:
0.00 0.00 0.00 0.00 0.00 0.00 0.00 0.00 0.00 0.02 0.13 0.39 0.33 0.74 1.16 1.08 0.95 0.90 0.95 1.01 1.09 1.19 1.33 1.42 1.30 1.12 0.70 0.12 0.12 0.16 0.14 0.08 0.10 0.01 0.07 0.32 0.83 0.84 0.53 0.26 0.26 0.02 0.00 0.00 0.00 0.00 0.00 0.00 0.00 0.00 0.00 0.00 0.01 0.03 0.07 0.04 0.03 0.11 0.04 0.07 0.14 0.19 0.16 0.12 0.22 0.34 0.38 0.41 0.45 0.51 0.58 0.62 0.63 0.59 0.59 0.59 0.65 0.77 0.87 0.86

The mean density of states of polymorph F2 at 900 K, per eV and atom, every 0.2 eV from -8 eV, with each ordering's valence top or Fermi level at 0:
0.00 0.00 0.00 0.00 0.00 0.00 0.00 0.00 0.02 0.07 0.17 0.27 0.42 0.79 1.12 1.03 0.95 0.92 0.95 1.03 1.17 1.25 1.32 1.40 1.26 0.96 0.70 0.14 0.01 0.13 0.24 0.17 0.10 0.04 0.04 0.41 0.94 0.76 0.38 0.29 0.24 0.01 0.00 0.00 0.00 0.00 0.00 0.00 0.00 0.00 0.00 0.00 0.00 0.01 0.07 0.07 0.05 0.09 0.04 0.09 0.20 0.13 0.15 0.14 0.24 0.34 0.42 0.45 0.54 0.60 0.57 0.57 0.58 0.55 0.58 0.63 0.71 0.81 0.83

The mean density of states of polymorph F1 at 300 K, per eV and atom, every 0.2 eV from -8 eV, with each ordering's valence top or Fermi level at 0:
0.00 0.00 0.00 0.00 0.00 0.00 0.00 0.00 0.00 0.00 0.08 0.31 0.09 0.13 0.42 1.07 1.38 1.30 1.19 1.25 1.39 1.52 1.61 1.51 1.21 0.61 0.30 0.24 0.25 0.24 0.27 0.13 0.05 0.00 0.00 0.22 0.81 0.65 0.70 0.44 0.28 0.02 0.00 0.00 0.00 0.00 0.00 0.00 0.00 0.00 0.00 0.00 0.01 0.02 0.08 0.06 0.04 0.08 0.10 0.09 0.07 0.15 0.18 0.25 0.44 0.57 0.61 0.60 0.59 0.55 0.48

The mean density of states of polymorph F1 at 900 K, per eV and atom, every 0.2 eV from -8 eV, with each ordering's valence top or Fermi level at 0:
0.00 0.00 0.00 0.00 0.00 0.00 0.00 0.00 0.00 0.00 0.06 0.11 0.16 0.25 0.39 0.75 1.11 1.31 1.25 1.24 1.35 1.50 1.64 1.63 1.28 0.90 0.44 0.32 0.23 0.18 0.20 0.20 0.07 0.00 0.01 0.17 0.40 0.58 0.79 0.68 0.47 0.03 0.00 0.00 0.00 0.00 0.00 0.00 0.00 0.00 0.00 0.00 0.01 0.02 0.08 0.05 0.06 0.08 0.03 0.06 0.13 0.15 0.20 0.29 0.40 0.45 0.56 0.64 0.59 0.51 0.50 0.50 0.48 0.48 0.54 0.59 0.65 0.69 0.74

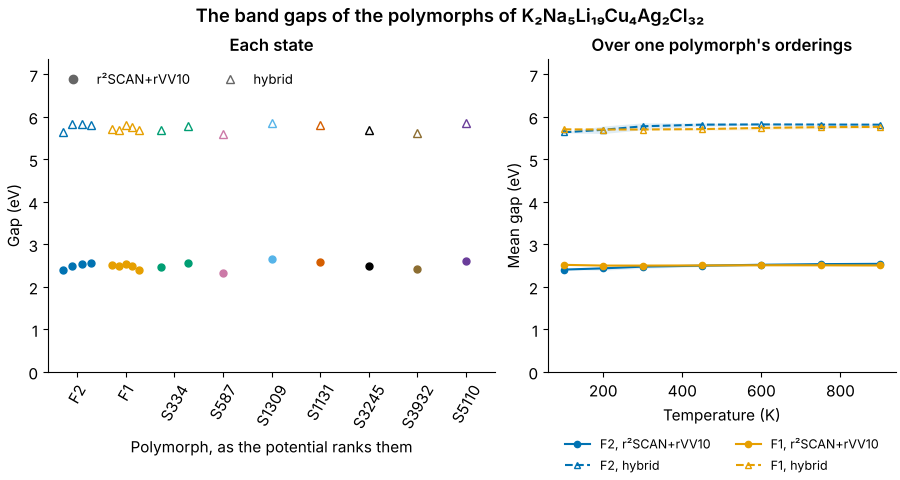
Left, the gaps of each polymorph's states that have DFT, with the hybrid's as triangles; in r²SCAN+rVV10 F2 has 2.41 to 2.56 eV. Right, each polymorph with shared sites averaged over its own static orderings alone, with their spread shaded. In r²SCAN+rVV10 F2 has 2.48 eV at 300 K and 2.54 at 900 K; F1 has 2.50 eV at 300 K and 2.51 at 900 K.

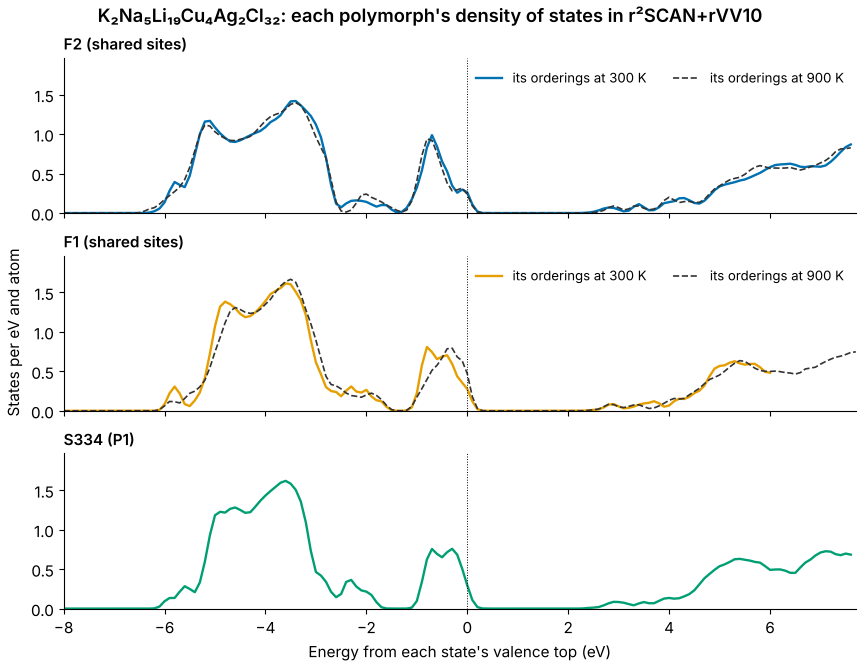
The density of states of F2, F1 and S334, the lowest 3 polymorphs in the potential at 300 K that have DFT. F2 and F1 are each averaged over its own static orderings, as weighted at 300 and 900 K. Each state's valence top is put at 0, and each is smeared by 0.1 eV.
